# Inelastic neutron scattering: Cs7K6Rb7Tl7N9, polymorph F1

The nominal charges in Cs7K6Rb7Tl7N9 are Cs +1, K +1, Rb +1, Tl +1 and N -3.

The phonons here are calculated in the learned interatomic potential that was used for the structure search.

A neutron that creates a phonon loses that phonon's energy, so the scattering at each momentum transfer Q maps the spectrum. For one mode of angular frequency ω and eigenvector e, the strength is |Σ b·exp(−Q·U·Q/2)·(Q·e)/√m|²·(n + 1)·ħ/(2ω). Σ runs over the primitive cell's N atoms, b is the natural element's coherent scattering length in pymatgen's table, U the atom's mean square displacement, m its mass and n the mode's occupation. The dynamical matrix is taken at Q with the atoms' positions in its phases, so e already holds the phase factor through which the atoms interfere. S(Q, E) is the sum of the strengths in an energy bin, averaged over the directions of Q, and divided by N and by the bin's width. Modes under 0.1 THz are left out.

Polymorph F1 is an ensemble of orderings, and the values are those of ordering F1-950 (P1, 36 atoms) alone. It stands for 7% of the weight at 300 K, which is its own and that of any other orderings that weren't calculated and are assigned to it. It is periodic, so disorder among the sites isn't included.

## Polymorph F1

The phonons are the learned potential's, from a supercell of 1008 atoms. In each of 40 shells of Q, 0.25 1/Å thick, 100 vectors were drawn at random. The table gives S(Q, E) in thousandths of fm² per meV and atom, averaged over ranges of Q in 1/Å. Empty rows are skipped. Below the optical modes the scattering comes from few of the vectors, and is the least sure. Warming fills the low modes, but its thermal factor also weakens every one-phonon line, so the warm spectrum can lie under the cold one at high energies.

| Energy (meV) | 20 K, Q 0 to 2 | 20 K, Q 2 to 4 | 20 K, Q 4 to 6 | 20 K, Q 6 to 8 | 20 K, Q 8 to 10 | 300 K, Q 2 to 10 |
| --- | --- | --- | --- | --- | --- | --- |
| 0.0 to 2.6 | 32.5 | 236.5 | 594.2 | 936.4 | 1163.1 | 977.6 |
| 2.6 to 5.2 | 38.2 | 252.7 | 630.8 | 998.0 | 1261.2 | 612.7 |
| 5.2 to 7.8 | 22.1 | 144.9 | 341.4 | 571.8 | 713.2 | 278.2 |
| 7.8 to 10.4 | 23.8 | 123.3 | 317.4 | 502.8 | 549.7 | 161.0 |
| 10.4 to 13.0 | 13.7 | 81.1 | 211.0 | 321.8 | 365.1 | 88.5 |
| 13.0 to 15.6 | 13.9 | 61.9 | 165.0 | 257.0 | 256.4 | 53.3 |
| 15.6 to 18.2 | 12.5 | 53.2 | 115.8 | 181.7 | 199.4 | 36.5 |
| 18.2 to 20.8 | 11.1 | 46.3 | 121.1 | 205.4 | 226.8 | 41.1 |
| 20.8 to 23.4 | 10.3 | 46.4 | 100.8 | 169.4 | 189.4 | 34.3 |
| 23.4 to 26.0 | 2.7 | 5.1 | 30.5 | 59.4 | 43.7 | 7.9 |
| 28.6 to 31.2 | 0.6 | 11.1 | 31.9 | 44.8 | 54.8 | 7.8 |
| 31.2 to 33.8 | 1.7 | 20.7 | 58.1 | 83.7 | 107.6 | 14.4 |
| 78.0 to 80.6 | 0.2 | 8.2 | 24.9 | 37.1 | 49.4 | 5.7 |
| 163.7 to 166.3 | 0.6 | 2.1 | 5.6 | 9.0 | 9.4 | 0.7 |
| 215.7 to 218.3 | 0.2 | 2.7 | 4.2 | 4.9 | 9.4 | 0.9 |
| 223.5 to 226.1 | 0.2 | 2.8 | 4.2 | 5.1 | 9.5 | 0.9 |
| 226.1 to 228.7 | 0.2 | 2.9 | 3.8 | 5.5 | 9.8 | 0.9 |
| 254.7 to 257.3 | 0.1 | 1.8 | 1.7 | 2.6 | 5.4 | 0.5 |
| 257.3 to 259.9 | 0.1 | 1.3 | 1.6 | 2.3 | 4.2 | 0.4 |

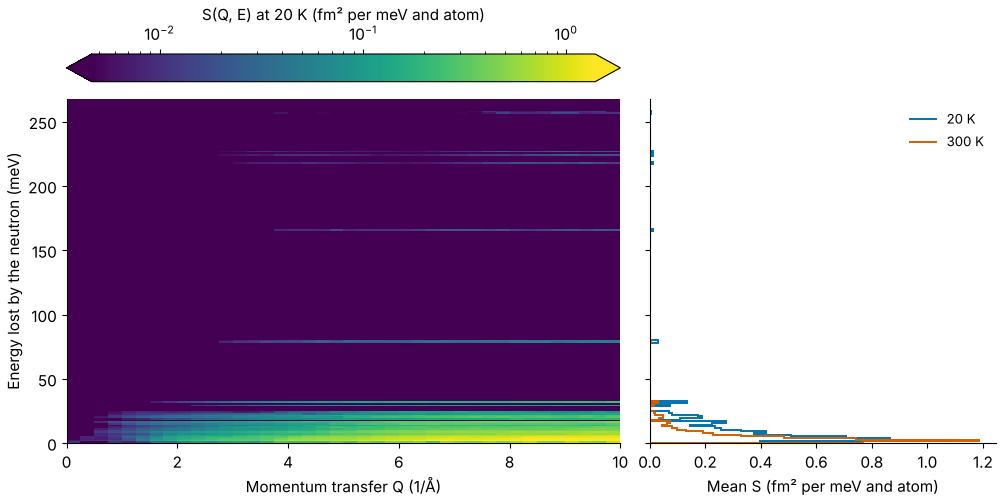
The coherent one-phonon scattering by a powder of F1 at 20 K (left, on a logarithmic scale), and its mean over Q from 2 to 10 1/Å at two temperatures (right). The speckle comes from sampling 100 vectors in each shell of Q.

These are the peaks of the mean spectrum at 20 K. A peak is a bin, 1.30 meV wide, that stands over three combined standard errors above the dip between it and any higher one. The search starts after the first bin that lies wholly above 0.1 THz, and at most the ten highest are listed. The spectrum is highest at 1.9 meV, with S = 1.0688 ±0.0144, but that bin doesn't pass this test, so the table omits it.

| Energy (meV) | THz | S (fm² per meV and atom) | Standard error of S over ten batches of directions |
| --- | --- | --- | --- |
| 8.4 | 2.04 | 0.4180 | ±0.0034 |
| 16.2 | 3.93 | 0.2750 | ±0.0042 |
| 20.1 | 4.87 | 0.1899 | ±0.0042 |
| 29.2 | 7.07 | 0.0713 | ±0.0016 |
| 31.8 | 7.70 | 0.1351 | ±0.0027 |
| 78.6 | 19.01 | 0.0301 | ±0.0007 |
| 165.7 | 40.06 | 0.0130 | ±0.0003 |
| 217.6 | 52.62 | 0.0106 | ±0.0003 |
| 224.1 | 54.19 | 0.0108 | ±0.0003 |
| 226.7 | 54.82 | 0.0110 | ±0.0003 |

## Limits

As a test, six supercells were drawn from the harmonic phonons' own distribution of displacements, with zero-point motion. This is the rms force that the harmonic constants miss in them, as a share of the whole, at the first of 100, 300 and 600 K where it passes 40%. The test's supercell is smaller than the phonons', and has harmonic constants of its own. A large share need not shift an element's mean frequency much.

| T (K) | All atoms of F1 | N | Cs | Tl | Rb | K |
| --- | --- | --- | --- | --- | --- | --- |
| 100 | 66% | 66% | 46% | 21% | 34% | 42% |

The bars cover the sampling alone. Incoherent scattering, absorption, scattering by several phonons and the modes' widths are left out, as is which Q and E an instrument can reach. For these phonons DFT's structure of F1 was relaxed afresh in the learned potential, which changed it by −2.2% in volume and up to 0.52 Å in an atom's place. The phonons are those of the result, which can differ from the search's structure too. In F1 66% of the rms force at 100 K isn't harmonic, so its values at that temperature and above are rough. No separate long-range electric term is added to the phonons, so the splitting of longitudinal from transverse optical modes is missing at Γ and rough near it.
